# Growing a film: the amorphous limit and substrates: Sr2HSN, polymorph S4

The nominal charges in Sr2HSN are Sr +2, H +1, S -2 and N -3.

Five copies of S1, of 100 atoms each, were melted in the learned potential at 4000 K, which is superheated and no melting point, and held there for 8 ps. Each liquid was relaxed as it stood, and also cooled from 3000 to 800 K at 68.8 K/ps and then relaxed.

To melt it, the crystal was expanded and heated in steps. The slowest element's mean square displacement in each step, as the median of the five, and then in each held liquid over its second half:
```
1200 K  0.31 Å²
1600 K  0.36 Å²
2000 K  0.51 Å²
2500 K  0.79 Å²
3200 K  1.17 Å²
4000 K  11.74 Å²
in the liquids: 47.2 35.0 33.2 23.8 39.9 Å²
```

Energies in meV/atom at 0 K. Strongest Bragg peak (S1 has 1.00; above 0.5 not counted as a glass). Share of the nominal anions bonded to another one.
```
melt  quench   E - E(S1)  V/V(S1)  Bragg peak  paired anions
   1  at once     +235.1     1.12        0.24           0.10
   2  at once     +225.3     1.11        0.21           0.10
   3  at once     +211.7     1.09        0.29           0.10
   4  at once     +214.3     1.10        0.29           0.10
   5  at once     +245.1     1.10        0.40           0.20
   1  cooled      +205.1     1.08        0.48           0.10
   2  cooled      +185.7     1.06        0.24           0.10
   3  cooled       +89.8     1.05        0.89           0.05  crystallised, left out
   4  cooled      +116.8     1.07        0.91           0.10  crystallised, left out
   5  cooled      +195.5     1.09        0.24           0.15
at once: 5 glasses, lowest +211.7, mean +226.3, standard deviation 14.0
cooled: 3 glasses, lowest +185.7, mean +195.4, standard deviation 9.7
```

The samples are small and were cooled in picoseconds, so a real amorphous film would lie lower, and the limit is an upper bound. The standard deviation is between melts, and leaves out the error of the potential. Only lattices were compared, with nothing calculated of the interface or of reactions at it. Matches in large cells often arise by chance. The glasses have more bonds between anions than the crystal, so they aren't quite the same compound in another arrangement. The potential's own check rates its energies of these glasses as unusually uncertain.

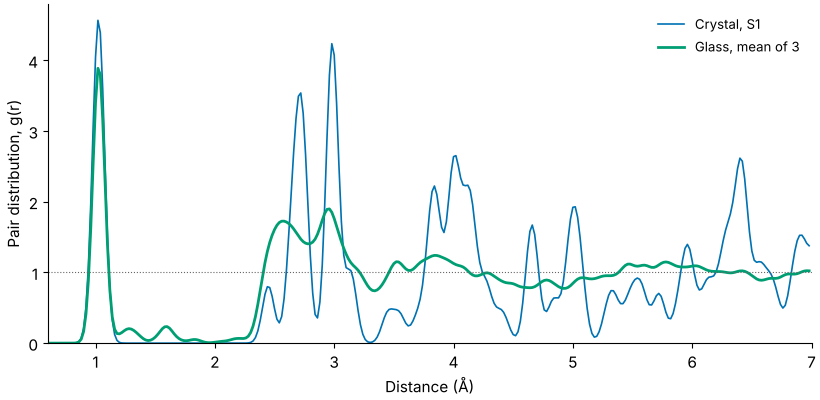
The pair distribution of all atoms in S1 and in the cooled glasses, broadened by 0.05 Å.

Each close polymorph's matches follow. Planes are indexed in the conventional cell on the first line, and a positive strain stretches the film.

```
S4: Pmn2_1, a b c 4.015 7.986 6.014, angles 90.0 90.0 90.0, from DFT
substrate  face        film plane  cells, film:substrate  area (Å²)  film's strains (%)
Ge         (0 0 1)     (0 0 1)                       1:2       32.0  +0.13 -0.41
GaAs       (0 0 1)     (0 0 1)                       1:2       31.9  +0.05 -0.49
KTaO3      (0 0 1)     (0 0 1)                       1:2       31.7  -0.28 -0.81
LiF        (0 0 1)     (0 0 1)                       1:4       31.6  -0.40 -0.93
NaCl       (0 0 1)     (0 0 1)                       1:2       30.8  -1.69 -2.22
SrTiO3     (0 0 1)     (0 0 1)                       1:2       30.4  -2.40 -2.93
substrates that match: 14 of 29, the first 6 shown
```

```
S1: Pnma, a b c 15.961 4.014 6.013, angles 90.0 90.0 90.0, from DFT
substrate  face        film plane  cells, film:substrate  area (Å²)  film's strains (%)
Ge         (0 0 1)     (1 0 0)                       2:3       48.0  -0.26 -0.39
GaAs       (0 0 1)     (1 0 0)                       2:3       47.9  -0.35 -0.47
KTaO3      (0 0 1)     (1 0 0)                       2:3       47.6  -0.67 -0.79
LiF        (0 0 1)     (1 0 0)                       2:6       47.5  -0.79 -0.92
NaCl       (0 0 1)     (1 0 0)                       2:3       46.2  -2.08 -2.21
SrTiO3     (0 0 1)     (1 0 0)                       2:3       45.6  -2.79 -2.91
substrates that match: 7 of 29, the first 6 shown
```

```
S3: Pmn2_1, a b c 4.015 31.928 6.015, angles 90.0 90.0 90.0, from DFT
substrate  face        film plane  cells, film:substrate  area (Å²)  film's strains (%)
Ge         (0 0 1)     (0 1 0)                       2:3       48.0  -0.29 -0.42
GaAs       (0 0 1)     (0 1 0)                       2:3       47.9  -0.38 -0.50
KTaO3      (0 0 1)     (0 1 0)                       2:3       47.6  -0.70 -0.82
LiF        (0 0 1)     (0 1 0)                       2:6       47.5  -0.82 -0.94
NaCl       (0 0 1)     (0 1 0)                       2:3       46.2  -2.11 -2.23
SrTiO3     (0 0 1)     (0 1 0)                       2:3       45.6  -2.82 -2.94
substrates that match: 6 of 29
```

```
S2: Pmn2_1, a b c 4.014 23.927 6.012, angles 90.0 90.0 90.0, from DFT
substrate  face        film plane  cells, film:substrate  area (Å²)  film's strains (%)
Ge         (0 0 1)     (0 1 0)                       2:3       48.0  -0.25 -0.39
GaAs       (0 0 1)     (0 1 0)                       2:3       47.9  -0.33 -0.48
KTaO3      (0 0 1)     (0 1 0)                       2:3       47.6  -0.65 -0.80
LiF        (0 0 1)     (0 1 0)                       2:6       47.5  -0.77 -0.92
NaCl       (0 0 1)     (0 1 0)                       2:3       46.2  -2.06 -2.21
SrTiO3     (0 0 1)     (0 1 0)                       2:3       45.6  -2.77 -2.91
substrates that match: 6 of 29
```

```
S5: Pm, a b c 6.017 4.021 31.973, angles 90.0 91.5 90.0, from DFT
substrate  face        film plane  cells, film:substrate  area (Å²)  film's strains (%)
Ge         (0 0 1)     (0 0 1)                       2:3       48.0  -0.33 -0.56
GaAs       (0 0 1)     (0 0 1)                       2:3       47.9  -0.41 -0.64
KTaO3      (0 0 1)     (0 0 1)                       2:3       47.6  -0.73 -0.96
LiF        (0 0 1)     (0 0 1)                       2:6       47.5  -0.85 -1.08
NaCl       (0 0 1)     (0 0 1)                       2:3       46.2  -2.15 -2.37
substrates that match: 5 of 29
```

```
S6: P2_1/m, a b c 6.018 4.022 23.995, angles 90.0 92.1 90.0, from DFT
substrate  face        film plane  cells, film:substrate  area (Å²)  film's strains (%)
Ge         (0 0 1)     (0 0 1)                       2:3       48.0  -0.34 -0.60
GaAs       (0 0 1)     (0 0 1)                       2:3       47.9  -0.42 -0.69
KTaO3      (0 0 1)     (0 0 1)                       2:3       47.6  -0.74 -1.01
LiF        (0 0 1)     (0 0 1)                       2:6       47.5  -0.86 -1.13
NaCl       (0 0 1)     (0 0 1)                       2:3       46.2  -2.15 -2.41
substrates that match: 5 of 29
```

```
S7: Pm, a b c 6.018 4.023 23.995, angles 90.0 92.1 90.0, from DFT
substrate  face        film plane  cells, film:substrate  area (Å²)  film's strains (%)
Ge         (0 0 1)     (0 0 1)                       2:3       48.0  -0.35 -0.61
GaAs       (0 0 1)     (0 0 1)                       2:3       47.9  -0.43 -0.70
KTaO3      (0 0 1)     (0 0 1)                       2:3       47.6  -0.75 -1.01
LiF        (0 0 1)     (0 0 1)                       2:6       47.5  -0.87 -1.13
NaCl       (0 0 1)     (0 0 1)                       2:3       46.2  -2.16 -2.42
substrates that match: 5 of 29
```

```
S8: Pm, a b c 5.990 4.021 16.068, angles 90.0 92.9 90.0, from DFT
substrate  face        film plane  cells, film:substrate  area (Å²)  film's strains (%)
Ge         (0 0 1)     (0 0 1)                       2:3       48.0  +0.11 -0.56
GaAs       (0 0 1)     (0 0 1)                       2:3       47.9  +0.03 -0.64
KTaO3      (0 0 1)     (0 0 1)                       2:3       47.6  -0.29 -0.96
LiF        (0 0 1)     (0 0 1)                       2:6       47.5  -0.41 -1.08
NaCl       (0 0 1)     (0 0 1)                       2:3       46.2  -1.71 -2.37
substrates that match: 5 of 29
```

```
S11: P2_1/m, a b c 5.991 4.031 8.078, angles 90.0 95.8 90.0, from DFT
substrate  face        film plane  cells, film:substrate  area (Å²)  film's strains (%)
Ge         (0 0 1)     (1 0 0)                       1:2       32.0  -0.81 -1.01
GaAs       (0 0 1)     (1 0 0)                       1:2       31.9  -0.90 -1.10
KTaO3      (0 0 1)     (1 0 0)                       1:2       31.7  -1.22 -1.41
LiF        (0 0 1)     (1 0 0)                       1:4       31.6  -1.34 -1.53
NaCl       (0 0 1)     (1 0 0)                       1:2       30.8  -2.62 -2.82
MgAl2O4    (0 0 1)     (1 0 0)                       2:2       65.0  +0.03 -0.17
substrates that match: 9 of 29, the first 6 shown
```

```
S139: P2_1/c, a b c 8.100 6.052 7.982, angles 90.0 90.6 90.0, from DFT
substrate  face        film plane  cells, film:substrate  area (Å²)  film's strains (%)
InP        (1 1 0)     (0 0 1)                       1:2       49.0  +2.77 -2.73
MgAl2O4    (0 0 1)     (0 1 0)                       1:2       65.0  +1.21 -0.62
Ge         (0 0 1)     (0 1 0)                       1:4       63.9  +0.36 -1.46
GaAs       (0 0 1)     (0 1 0)                       1:4       63.8  +0.28 -1.54
KTaO3      (0 0 1)     (0 1 0)                       1:4       63.4  -0.05 -1.86
LiF        (0 0 1)     (0 1 0)                       1:8       63.3  -0.17 -1.98
substrates that match: 10 of 29, the first 6 shown
```

```
S153: P2_1/c, a b c 8.993 6.054 7.980, angles 90.0 115.8 90.0, from DFT
substrate  face        film plane  cells, film:substrate  area (Å²)  film's strains (%)
MgO        (0 0 1)     (0 0 1)                       1:6       52.6  -1.24 -2.20
Ge         (0 0 1)     (0 1 0)                       1:4       63.9  +0.36 -1.43
GaAs       (0 0 1)     (0 1 0)                       1:4       63.8  +0.27 -1.51
KTaO3      (0 0 1)     (0 1 0)                       1:4       63.4  -0.05 -1.83
LiF        (0 0 1)     (0 1 0)                       1:8       63.3  -0.17 -1.95
SiC        (0 0 0 1)   (1 0 0)                      2:12       98.2  +1.55 +0.07
substrates that match: 10 of 29, the first 6 shown
```

Those substrates' conventional cells, in Å, as relaxed in r²SCAN+rVV10:
```
Ge       Fd-3m     5.654 5.654 5.654
GaAs     F-43m     5.649 5.649 5.649
KTaO3    Pm-3m     3.982 3.982 3.982
LiF      Fm-3m     3.977 3.977 3.977
NaCl     Fm-3m     5.551 5.551 5.551
SrTiO3   Pm-3m     3.897 3.897 3.897
MgAl2O4  Fd-3m     8.064 8.064 8.064
InP      F-43m     5.887 5.887 5.887
MgO      Fm-3m     4.187 4.187 4.187
SiC      P6_3mc    3.074 3.074 10.063
```
